# The orderings of Ca5Mg4H14S2 on framework F3

The nominal charges in Ca5Mg4H14S2 are Ca +2, Mg +2, H -1 and S -2. This lists ways in which its elements can be arranged on one framework, each relaxed, atoms and cell together. These energies come from a learned interatomic potential, not from DFT, and are for static structures at zero pressure.

Framework F3 was taken from state S217. In its cell of 50 atoms, Mg and Ca share sites, which gives 43758 arrangements. With the shared sites taken as alike it has space group P1, and 1 symmetry operations map the cell on itself. 884 distinct ones were relaxed. A lattice cluster expansion proposed most of them, by importance sampling, but every energy is the potential's own. In 89 the atoms left the framework as they relaxed.

The mean cell, in Å and degrees: a 7.162, b 8.925, c 10.099, α 82.2, β 80.1, γ 79.0
Its other atoms, in fractional coordinates:
H 0.649 0.690 0.517
H 0.947 0.803 0.395
H 0.851 0.226 0.255
H 0.624 0.647 0.766
H 0.482 0.826 0.127
H 0.850 0.500 0.330
H 0.549 0.255 0.449
H 0.324 0.078 0.574
H 0.483 0.455 0.639
H 0.029 0.231 0.459
H 0.760 0.224 0.663
H 0.993 0.792 0.137
H 0.163 0.218 0.057
H 0.136 0.996 0.233
H 0.217 0.281 0.695
H 0.209 0.641 0.516
H 0.366 0.221 0.258
H 0.130 0.626 0.765
H 0.050 0.928 0.582
H 0.191 0.485 0.326
H 0.915 0.483 0.623
H 0.680 0.976 0.539
H 0.949 0.230 0.872
H 0.409 0.845 0.373
H 0.454 0.230 0.868
H 0.512 0.540 0.320
H 0.651 0.215 0.061
H 0.690 0.985 0.250
S 0.282 0.931 0.858
S 0.838 0.519 0.027
S 0.775 0.936 0.871
S 0.343 0.518 0.025
The shared sites:
1 0.934 0.041 0.405
2 0.930 0.073 0.073
3 0.757 0.409 0.506
4 0.558 0.732 0.949
5 0.081 0.371 0.209
6 0.387 0.711 0.631
7 0.732 0.725 0.280
8 0.037 0.100 0.705
9 0.670 0.375 0.860
10 0.453 0.047 0.398
11 0.441 0.077 0.056
12 0.264 0.403 0.509
13 0.058 0.728 0.945
14 0.575 0.374 0.207
15 0.891 0.728 0.614
16 0.231 0.724 0.285
17 0.532 0.098 0.706
18 0.167 0.366 0.872

Each line gives the elements on the shared sites in that order, the space group before relaxing if it isn't P1, the number of arrangements that symmetry makes the same as this one, the relaxed volume in Å³/atom, and the energy in meV per atom above the lowest state of Ca5Mg4H14S2 that the search found. These are the 100 lowest of the 884, in no order.

Mg Ca Mg Mg Ca Ca Ca Ca Ca Mg Ca Mg Mg Mg Ca Mg Ca Ca, ×1, 12.00, +16.2
Ca Ca Mg Mg Mg Ca Ca Ca Ca Mg Ca Mg Mg Mg Ca Ca Ca Mg, ×1, 11.93, +17.6
Mg Ca Ca Mg Ca Ca Ca Mg Ca Mg Ca Mg Mg Mg Ca Ca Ca Mg, ×1, 11.88, +18.7
Mg Ca Mg Mg Mg Ca Ca Ca Ca Mg Ca Mg Mg Ca Mg Ca Ca Ca, ×1, 12.13, +12.9
Mg Ca Mg Mg Ca Ca Ca Ca Ca Mg Ca Mg Mg Mg Ca Ca Mg Ca, ×1, 11.94, +7.6
Mg Ca Mg Mg Ca Ca Ca Ca Mg Mg Mg Mg Mg Ca Ca Ca Ca Ca, ×1, 12.00, +17.4
Mg Ca Mg Mg Ca Ca Ca Mg Mg Mg Ca Mg Mg Ca Ca Ca Ca Ca, ×1, 12.09, +12.6
Mg Ca Mg Mg Ca Ca Ca Mg Ca Mg Ca Ca Mg Mg Ca Ca Ca Mg, ×1, 11.87, +15.9
Mg Ca Ca Mg Mg Ca Ca Ca Ca Mg Ca Mg Mg Mg Ca Ca Mg Ca, ×1, 11.95, +13.6
Mg Ca Mg Mg Ca Mg Ca Ca Ca Mg Mg Mg Mg Ca Ca Ca Ca Ca, ×1, 12.15, +19.4
Mg Ca Mg Mg Mg Ca Ca Ca Ca Mg Ca Ca Mg Mg Ca Ca Mg Ca, ×1, 11.96, +15.8
Mg Ca Mg Mg Ca Mg Ca Mg Ca Mg Ca Mg Mg Ca Ca Ca Ca Ca, ×1, 12.07, +13.5
Mg Mg Mg Mg Mg Ca Ca Ca Ca Mg Ca Mg Mg Ca Ca Ca Ca Ca, ×1, 12.06, +14.7
Mg Ca Mg Mg Ca Ca Ca Ca Ca Mg Ca Mg Mg Ca Ca Mg Mg Ca, ×1, 12.04, +15.3
Mg Ca Mg Mg Mg Ca Mg Ca Ca Mg Ca Mg Mg Ca Ca Ca Ca Ca, ×1, 12.13, +12.1
Mg Ca Mg Mg Ca Ca Ca Ca Mg Mg Ca Ca Mg Mg Ca Ca Ca Mg, ×1, 11.91, +16.5
Mg Ca Mg Mg Ca Ca Ca Mg Ca Mg Mg Mg Mg Ca Ca Ca Ca Ca, ×1, 11.94, +15.5
Ca Ca Mg Mg Ca Ca Ca Mg Ca Mg Ca Mg Mg Mg Ca Ca Mg Ca, ×1, 11.95, +17.1
Mg Ca Mg Mg Ca Ca Ca Ca Ca Mg Ca Mg Mg Ca Ca Mg Ca Mg, ×1, 12.02, +15.8
Mg Ca Mg Mg Ca Ca Mg Ca Mg Mg Ca Mg Mg Ca Ca Ca Ca Ca, ×1, 12.12, +15.8
Mg Ca Mg Mg Ca Ca Ca Ca Ca Mg Mg Mg Mg Ca Mg Ca Ca Ca, ×1, 12.13, +16.6
Mg Ca Mg Mg Mg Ca Ca Ca Mg Mg Ca Mg Mg Ca Ca Ca Ca Ca, ×1, 12.02, +10.9
Mg Ca Mg Mg Mg Ca Ca Ca Ca Mg Ca Ca Mg Mg Ca Ca Ca Mg, ×1, 11.93, +17.0
Mg Ca Ca Mg Ca Ca Mg Ca Ca Mg Ca Mg Mg Mg Ca Ca Ca Mg, ×1, 12.02, +20.2
Ca Ca Mg Mg Mg Ca Ca Mg Ca Mg Mg Mg Mg Ca Ca Ca Ca Ca, ×1, 11.89, +17.3
Mg Ca Ca Mg Mg Ca Ca Ca Ca Mg Ca Mg Mg Mg Ca Ca Ca Mg, ×1, 11.96, +14.5
Mg Ca Mg Mg Ca Ca Ca Mg Ca Mg Ca Mg Mg Ca Mg Ca Ca Ca, ×1, 12.09, +16.9
Ca Ca Mg Mg Ca Ca Ca Mg Ca Mg Ca Mg Mg Mg Ca Ca Ca Mg, ×1, 11.88, +19.2
Mg Ca Mg Mg Ca Ca Ca Ca Ca Mg Ca Mg Mg Ca Ca Ca Mg Mg, ×1, 11.98, +8.3
Mg Mg Mg Mg Ca Ca Ca Ca Mg Mg Ca Mg Mg Ca Ca Ca Ca Ca, ×1, 12.13, +16.6
Mg Ca Mg Mg Ca Ca Ca Ca Mg Mg Ca Mg Mg Ca Mg Ca Ca Ca, ×1, 12.18, +13.7
Mg Ca Mg Mg Ca Ca Mg Ca Ca Mg Mg Mg Mg Ca Ca Ca Ca Ca, ×1, 12.16, +16.5
Ca Ca Mg Mg Mg Ca Ca Ca Ca Mg Ca Mg Mg Mg Ca Ca Mg Ca, ×1, 11.91, +20.3
Mg Ca Mg Mg Mg Ca Ca Ca Ca Mg Ca Ca Mg Ca Ca Ca Mg Mg, ×1, 11.93, +18.2
Mg Ca Mg Mg Mg Ca Ca Ca Ca Mg Mg Mg Mg Ca Ca Ca Ca Ca, ×1, 12.07, +12.2
Mg Ca Mg Mg Mg Ca Ca Mg Ca Mg Ca Mg Mg Ca Ca Ca Ca Ca, ×1, 11.97, +10.3
Mg Ca Mg Mg Ca Ca Mg Mg Ca Mg Ca Mg Mg Ca Ca Ca Ca Ca, ×1, 12.09, +14.3
Mg Mg Mg Mg Ca Mg Ca Ca Ca Mg Ca Mg Mg Ca Ca Ca Ca Ca, ×1, 12.23, +18.1
Mg Mg Ca Mg Ca Ca Ca Ca Ca Mg Ca Mg Mg Ca Ca Ca Mg Mg, ×1, 12.30, +20.6
Mg Ca Ca Mg Ca Ca Ca Ca Ca Mg Mg Mg Mg Mg Ca Ca Mg Ca, ×1, 11.91, +20.0
Mg Mg Mg Mg Ca Ca Ca Mg Ca Mg Ca Mg Mg Ca Ca Ca Ca Ca, ×1, 11.97, +12.6
Mg Ca Mg Mg Ca Ca Ca Mg Ca Mg Ca Ca Mg Mg Ca Ca Mg Ca, ×1, 11.82, +17.9
Ca Ca Mg Mg Ca Ca Ca Mg Ca Mg Ca Mg Mg Ca Ca Ca Mg Mg, ×1, 12.03, +20.0
Mg Ca Mg Mg Mg Mg Ca Ca Ca Mg Ca Mg Mg Ca Ca Ca Ca Ca, ×1, 12.20, +14.2
Mg Ca Mg Mg Ca Ca Ca Ca Ca Mg Ca Mg Mg Mg Ca Ca Ca Mg, ×1, 11.98, +6.9
Mg Ca Mg Mg Ca Ca Ca Mg Ca Mg Ca Mg Mg Ca Ca Ca Ca Mg, ×1, 11.95, +12.0
Mg Ca Mg Mg Ca Ca Ca Mg Ca Mg Mg Ca Mg Ca Ca Ca Mg Ca, ×1, 11.96, +20.0
Ca Mg Mg Mg Ca Ca Ca Ca Ca Mg Mg Mg Mg Ca Ca Ca Mg Ca, ×1, 11.95, +16.8
Mg Ca Mg Mg Ca Ca Ca Ca Ca Mg Mg Mg Mg Ca Ca Ca Ca Mg, ×1, 11.98, +13.6
Mg Mg Mg Mg Ca Ca Ca Ca Ca Mg Ca Mg Mg Mg Ca Ca Ca Ca, ×1, 11.98, +15.7
Mg Ca Mg Mg Ca Ca Ca Ca Ca Mg Ca Mg Mg Ca Mg Mg Ca Ca, ×1, 12.11, +20.8
Ca Ca Mg Mg Mg Ca Ca Ca Ca Mg Mg Mg Mg Ca Ca Ca Mg Ca, ×1, 11.90, +18.0, left the framework
Mg Ca Mg Mg Ca Ca Mg Ca Ca Mg Ca Mg Mg Mg Ca Ca Ca Ca, ×1, 12.05, +13.8
Mg Ca Mg Mg Mg Ca Ca Ca Mg Mg Ca Ca Mg Ca Ca Ca Ca Mg, ×1, 11.90, +19.9
Mg Ca Mg Mg Ca Ca Ca Ca Ca Mg Ca Mg Mg Ca Mg Ca Mg Ca, ×1, 12.04, +15.0
Ca Ca Mg Mg Mg Ca Ca Ca Mg Mg Ca Mg Mg Mg Ca Ca Ca Ca, ×1, 11.94, +18.9
Mg Ca Mg Mg Mg Ca Ca Ca Ca Mg Ca Mg Mg Mg Ca Ca Ca Ca, ×1, 12.03, +6.6
Mg Ca Mg Mg Mg Ca Ca Ca Ca Ca Ca Mg Mg Mg Ca Ca Mg Ca, ×1, 12.09, +20.7
Ca Ca Mg Mg Mg Ca Ca Mg Ca Mg Ca Mg Mg Ca Ca Ca Mg Ca, ×1, 11.96, +17.7
Mg Ca Mg Mg Ca Mg Ca Ca Ca Mg Ca Mg Mg Ca Ca Ca Ca Mg, ×1, 12.21, +15.7
Mg Ca Mg Mg Ca Ca Ca Mg Ca Mg Mg Ca Mg Mg Ca Ca Ca Ca, ×1, 11.92, +20.5
Mg Ca Ca Mg Mg Ca Mg Ca Ca Mg Ca Mg Mg Mg Ca Ca Ca Ca, ×1, 12.14, +17.4
Mg Mg Mg Mg Ca Ca Ca Ca Ca Mg Ca Mg Mg Ca Ca Ca Mg Ca, ×1, 11.96, +14.4
Mg Ca Mg Mg Mg Ca Ca Ca Ca Mg Ca Mg Mg Ca Ca Mg Ca Ca, ×1, 12.16, +14.9
Mg Ca Mg Mg Ca Ca Ca Ca Mg Mg Ca Mg Mg Ca Ca Ca Ca Mg, ×1, 11.97, +10.3
Mg Mg Mg Mg Ca Ca Ca Ca Ca Mg Ca Mg Mg Ca Ca Mg Ca Ca, ×1, 12.14, +12.8
Mg Ca Mg Mg Ca Ca Ca Ca Ca Mg Ca Mg Mg Mg Mg Ca Ca Ca, ×1, 12.08, +13.0
Ca Ca Mg Mg Mg Ca Ca Ca Mg Mg Ca Mg Mg Ca Ca Ca Mg Ca, ×1, 11.87, +19.4
Mg Ca Mg Mg Mg Ca Ca Ca Ca Mg Ca Mg Mg Ca Ca Ca Mg Ca, ×1, 12.02, +6.9
Mg Ca Mg Mg Ca Ca Mg Ca Ca Mg Ca Mg Mg Ca Ca Ca Mg Ca, ×1, 12.00, +13.6
Mg Ca Ca Mg Ca Mg Ca Mg Ca Mg Ca Mg Mg Mg Ca Ca Ca Ca, ×1, 12.02, +20.5
Ca Ca Mg Mg Mg Ca Ca Mg Ca Mg Ca Mg Mg Mg Ca Ca Ca Ca, ×1, 11.94, +19.6
Mg Ca Mg Mg Mg Ca Ca Mg Ca Mg Ca Ca Mg Ca Ca Ca Ca Mg, ×1, 11.88, +19.3
Mg Ca Mg Mg Ca Ca Ca Ca Mg Mg Ca Mg Mg Ca Ca Ca Mg Ca, ×1, 11.98, +12.6
Mg Ca Mg Mg Ca Ca Ca Ca Ca Mg Mg Mg Mg Mg Ca Ca Ca Ca, ×1, 12.02, +12.1
Mg Mg Mg Mg Ca Ca Ca Ca Ca Mg Ca Mg Mg Ca Ca Ca Ca Mg, ×1, 11.97, +16.0
Mg Ca Ca Mg Ca Ca Ca Ca Ca Mg Ca Mg Mg Mg Ca Ca Mg Mg, ×1, 11.89, +17.3
Mg Ca Mg Mg Ca Ca Ca Mg Ca Mg Ca Mg Mg Mg Ca Ca Ca Ca, ×1, 11.94, +9.0
Mg Ca Ca Mg Mg Ca Ca Ca Ca Mg Mg Mg Mg Ca Ca Ca Mg Ca, ×1, 11.99, +19.7
Mg Ca Ca Mg Mg Ca Ca Ca Mg Mg Ca Mg Mg Mg Ca Ca Ca Ca, ×1, 12.00, +18.9
Mg Ca Mg Mg Ca Mg Ca Ca Ca Mg Ca Mg Mg Mg Ca Ca Ca Ca, ×1, 12.12, +15.9
Mg Ca Mg Mg Ca Ca Mg Ca Ca Mg Ca Mg Mg Ca Ca Ca Ca Mg, ×1, 12.01, +13.3
Mg Ca Ca Mg Mg Ca Ca Mg Ca Mg Ca Mg Mg Ca Ca Ca Mg Ca, ×1, 11.98, +15.5
Mg Ca Mg Mg Mg Ca Ca Ca Ca Mg Ca Mg Mg Ca Ca Ca Ca Mg, ×1, 12.04, +7.4
Mg Ca Mg Mg Mg Ca Ca Ca Mg Mg Ca Ca Mg Mg Ca Ca Ca Ca, ×1, 11.97, +20.2
Mg Ca Mg Mg Ca Ca Ca Ca Ca Mg Mg Mg Mg Ca Ca Ca Mg Ca, ×1, 11.96, +11.1
Mg Mg Ca Mg Ca Ca Ca Mg Ca Mg Ca Mg Mg Mg Ca Ca Ca Ca, ×1, 11.89, +19.6
Mg Ca Mg Mg Ca Ca Ca Ca Mg Mg Ca Mg Mg Mg Ca Ca Ca Ca, ×1, 12.02, +10.2
Mg Ca Mg Mg Ca Mg Ca Ca Ca Mg Ca Mg Mg Ca Ca Mg Ca Ca, ×1, 12.15, +18.5
Mg Ca Mg Mg Mg Mg Ca Ca Ca Mg Ca Ca Mg Mg Ca Ca Ca Ca, ×1, 12.18, +19.2
Mg Ca Mg Mg Ca Ca Ca Mg Ca Mg Ca Mg Mg Ca Ca Ca Mg Ca, ×1, 12.04, +8.7
Mg Ca Mg Mg Mg Ca Ca Mg Ca Mg Ca Ca Mg Mg Ca Ca Ca Ca, ×1, 11.94, +13.7
Ca Ca Mg Mg Mg Ca Ca Mg Ca Mg Ca Mg Mg Ca Ca Ca Ca Mg, ×1, 11.93, +17.9
Mg Ca Ca Mg Mg Ca Ca Ca Ca Mg Mg Mg Mg Mg Ca Ca Ca Ca, ×1, 12.05, +20.5
Mg Ca Mg Mg Ca Ca Ca Mg Ca Mg Ca Mg Mg Ca Ca Mg Ca Ca, ×1, 12.03, +14.7
Mg Ca Ca Mg Mg Ca Ca Mg Ca Mg Ca Mg Mg Mg Ca Ca Ca Ca, ×1, 12.10, +10.2
Mg Ca Mg Mg Ca Ca Ca Ca Ca Mg Ca Mg Mg Ca Mg Ca Ca Mg, ×1, 12.12, +13.4
Mg Ca Mg Mg Mg Ca Ca Ca Mg Mg Ca Ca Mg Ca Ca Ca Mg Ca, ×1, 11.98, +19.5
Mg Ca Mg Mg Ca Ca Ca Ca Ca Mg Mg Mg Mg Ca Ca Mg Ca Ca, ×1, 12.20, +19.6
Mg Ca Ca Mg Ca Ca Mg Mg Ca Mg Ca Mg Mg Mg Ca Ca Ca Ca, ×1, 12.01, +19.9

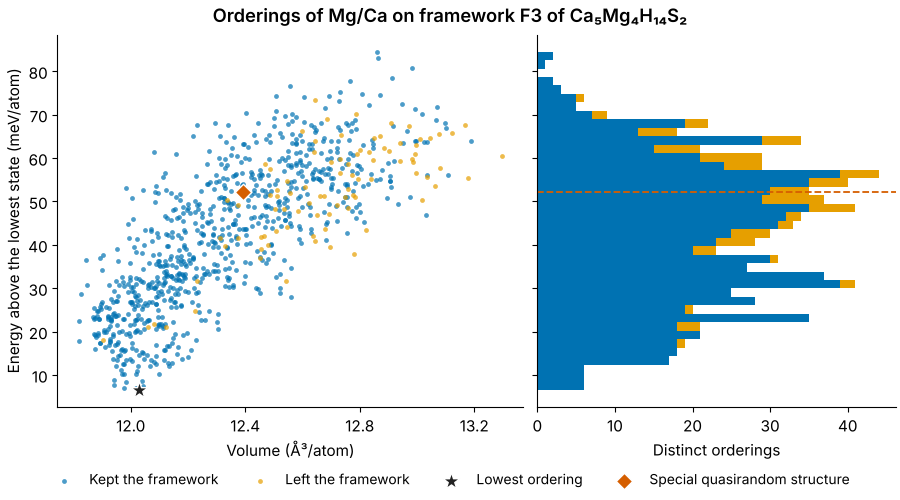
A sample of 884 orderings of Mg/Ca in the 50-atom cell of framework F3, weighted towards low energies, lies from +6.6 to +84.5 meV/atom once relaxed. The special quasirandom structure lies at +52.2. In 89 the atoms left the framework.
